# Bound pairs of defects: KRbTlP3O9, polymorph F1

The nominal charges in KRbTlP3O9 are K +1, Rb +1, Tl +1, P +5 and O -2.

Defects of opposite charge attract, and two antisites that undo each other can sit side by side. So the cheapest neutral exchanges or pairs of vacancies were put in one cell and relaxed, the first on its chosen site and the second on the nearest site of its kind. A vacancy near its own interstitial wasn't tried. Such a pair may heal, but where it doesn't it can be much cheaper than the two apart. Such a cell is neutral, but its dipole still meets its images. That is taken away as for two point charges, of the size that the two have when apart, in the static permittivity, and half of it joins the error bar, taken at their nominal charges if those are larger.

The supercell of 120 atoms, the settings of VASP's r²SCAN+rVV10, the formation energy and the crystal's chemical potentials are those of the native point defects. There the perfect cell's energy was −1484.4159 eV, and HSE06's band edges gave E_v = −0.576 eV and a gap of 6.17 eV.

## The K-on-Rb antisite with the Rb-on-K antisite

The two sites are 3.98 Å apart in the perfect crystal. VASP printed this energy after each step of the relaxation, in eV, and then these last iterations.

```
   1 F= -.14842007E+04 E0= -.14842007E+04  d E =-.827565E-24
   1 F= -.14830425E+04 E0= -.14830425E+04  d E =-.148304E+04
   2 F= -.14842659E+04 E0= -.14842659E+04  d E =-.148427E+04
   3 F= -.14841777E+04 E0= -.14841777E+04  d E =-.148418E+04
   4 F= -.14843647E+04 E0= -.14843647E+04  d E =-.148436E+04
   5 F= -.14842467E+04 E0= -.14842467E+04  d E =-.148425E+04
   6 F= -.14843971E+04 E0= -.14843971E+04  d E =-.148440E+04
   7 F= -.14843671E+04 E0= -.14843671E+04  d E =-.148437E+04
   8 F= -.14844158E+04 E0= -.14844158E+04  d E =-.148442E+04
   9 F= -.14843642E+04 E0= -.14843642E+04  d E =-.148436E+04
  10 F= -.14844211E+04 E0= -.14844211E+04  d E =-.148442E+04
  11 F= -.14844152E+04 E0= -.14844152E+04  d E =-.148442E+04
  12 F= -.14844211E+04 E0= -.14844211E+04  d E =-.148442E+04
  13 F= -.14844019E+04 E0= -.14844019E+04  d E =-.148440E+04
  14 F= -.14844182E+04 E0= -.14844182E+04  d E =-.148442E+04
  15 F= -.14843744E+04 E0= -.14843744E+04  d E =-.148437E+04
   1 F= -.14844181E+04 E0= -.14844181E+04  d E =-.157543E-36

       N       E                     dE             d eps       ncg     rms          rms(c)
...
DAV:   8    -0.148441826489E+04    0.23581E-02   -0.10009E-02  1088   0.427E-01    0.107E-01
DAV:   9    -0.148441863390E+04   -0.36901E-03   -0.69923E-03   816   0.174E-01    0.155E-01
DAV:  10    -0.148441834245E+04    0.29145E-03   -0.56124E-04   456   0.632E-02    0.107E-01
DAV:  11    -0.148441831878E+04    0.23671E-04   -0.28798E-03   720   0.124E-01    0.874E-02
DAV:  12    -0.148441807701E+04    0.24176E-03   -0.44189E-04   456   0.935E-02    0.469E-02
DAV:  13    -0.148441810955E+04   -0.32539E-04   -0.11024E-03   672   0.732E-02
   1 F= -.14844181E+04 E0= -.14844181E+04  d E =-.157543E-36

  free  energy   TOTEN  =     -1484.41810955 eV
  energy  without entropy=    -1484.41810955  energy(sigma->0) =    -1484.41810955
```

With the other k-point the same atoms gave this.

```
   1 F= -.14844019E+04 E0= -.14844019E+04  d E =-.218308E-13
```

Among the native defects, the two relaxed states gave these values.

| State | E_defect − E_perfect (eV) | Far atoms' constant (V) | E_corr (eV) | E_f against the pure elements, at E_F = 0 (eV) |
|---|---|---|---|---|
| K-on-Rb antisite at 0 | 7.920 | 0.000 | 0.000 | −0.01 |
| Rb-on-K antisite at 0 | −7.924 | 0.000 | 0.000 | 0.00 |

The pair's cell lies −1484.4181 − (−1484.4159) = −0.002 eV from the perfect one, and its largest force ended at 0.242 eV/Å. The relaxation and the second sampling of k took 34 min of wall time on 16 CPU cores. Far apart the two are cheapest at charges 0 and 0, where they cost (7.920) + (0.000) + (−7.924) + (0.000) = −0.004 eV, counting each one's difference and its correction. Their binding energy is −0.004 − (−0.002) = 0.00 ± 0.02 eV, where a positive value means that they attract. The error bar covers the k-points, the corrections and the three relaxations, and leaves out strain between images and the functional. An exchange adds and removes nothing, so the pair costs 0.00 eV under any conditions.

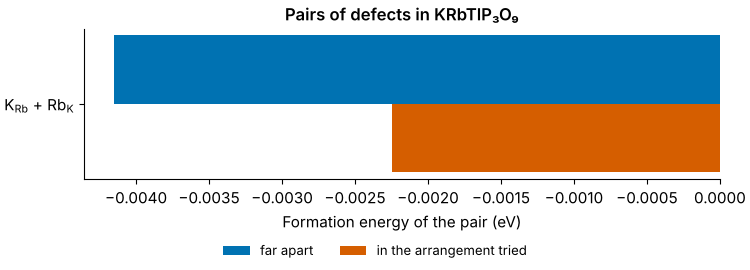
Each neutral pair's formation energy with its two defects far apart, and with the second on the nearest site of its kind to the first one's chosen site, which needn't be the closest pair in the crystal. The difference is their binding energy. A subscript is the site.

One arrangement of each pair was tried: the first defect on its chosen site, and the second on the nearest to that, which needn't be its own best. Another may bind more strongly.
